# Inelastic neutron scattering: ZnSb12O19, polymorph S1

The nominal charges in ZnSb12O19 are Zn +2, Sb +3 and O -2.

The phonons here are calculated in the learned interatomic potential that was used for the structure search.

A neutron that creates a phonon loses that phonon's energy, so the scattering at each momentum transfer Q maps the spectrum. For one mode of angular frequency ω and eigenvector e, the strength is |Σ b·exp(−Q·U·Q/2)·(Q·e)/√m|²·(n + 1)·ħ/(2ω). Σ runs over the primitive cell's N atoms, b is the natural element's coherent scattering length in pymatgen's table, U the atom's mean square displacement, m its mass and n the mode's occupation. The dynamical matrix is taken at Q with the atoms' positions in its phases, so e already holds the phase factor through which the atoms interfere. S(Q, E) is the sum of the strengths in an energy bin, averaged over the directions of Q, and divided by N and by the bin's width. Modes under 0.1 THz are left out.

Polymorph S1's values are those of ordering S1 (P1, 64 atoms) alone. It stands for 100% of the weight at 300 K, which is its own and that of any other orderings that weren't calculated and are assigned to it. It is periodic, so disorder among the sites isn't included.

## Polymorph S1

The phonons are the learned potential's, from a supercell of 2496 atoms. In each of 40 shells of Q, 0.25 1/Å thick, 100 vectors were drawn at random. The table gives S(Q, E) in thousandths of fm² per meV and atom, averaged over ranges of Q in 1/Å. Empty rows are skipped. Below the optical modes the scattering comes from few of the vectors, and is the least sure. Warming fills the low modes, but its thermal factor also weakens every one-phonon line, so the warm spectrum can lie under the cold one at high energies.

| Energy (meV) | 20 K, Q 0 to 2 | 20 K, Q 2 to 4 | 20 K, Q 4 to 6 | 20 K, Q 6 to 8 | 20 K, Q 8 to 10 | 300 K, Q 2 to 10 |
| --- | --- | --- | --- | --- | --- | --- |
| 0.0 to 2.6 | 1.0 | 9.2 | 14.8 | 62.0 | 54.8 | 216.4 |
| 2.6 to 5.2 | 2.8 | 28.3 | 70.6 | 155.9 | 196.5 | 404.6 |
| 5.2 to 7.8 | 3.3 | 32.7 | 79.3 | 163.8 | 217.2 | 309.4 |
| 7.8 to 10.4 | 2.8 | 27.6 | 66.0 | 134.6 | 184.1 | 194.4 |
| 10.4 to 13.1 | 2.5 | 23.6 | 56.3 | 108.8 | 149.9 | 126.2 |
| 13.1 to 15.7 | 2.1 | 19.2 | 46.2 | 89.8 | 121.5 | 89.0 |
| 15.7 to 18.3 | 2.2 | 19.7 | 48.8 | 94.7 | 123.8 | 81.8 |
| 18.3 to 20.9 | 2.0 | 17.5 | 43.7 | 80.5 | 113.1 | 66.6 |
| 20.9 to 23.5 | 1.8 | 16.4 | 39.7 | 72.7 | 102.3 | 54.7 |
| 23.5 to 26.1 | 1.7 | 14.2 | 34.8 | 63.1 | 86.2 | 44.1 |
| 26.1 to 28.7 | 1.4 | 11.9 | 29.8 | 52.1 | 71.5 | 34.3 |
| 28.7 to 31.3 | 1.2 | 9.0 | 22.9 | 40.3 | 57.3 | 25.6 |
| 31.3 to 34.0 | 1.4 | 11.0 | 26.9 | 47.7 | 67.7 | 28.7 |
| 34.0 to 36.6 | 1.3 | 8.5 | 21.4 | 37.2 | 52.5 | 21.5 |
| 36.6 to 39.2 | 1.3 | 8.5 | 20.0 | 34.5 | 50.0 | 20.3 |
| 39.2 to 41.8 | 1.0 | 6.6 | 16.1 | 27.3 | 40.4 | 16.1 |
| 41.8 to 44.4 | 0.4 | 2.8 | 7.3 | 12.6 | 18.2 | 7.2 |
| 44.4 to 47.0 | 0.7 | 4.8 | 12.0 | 20.8 | 30.6 | 11.7 |
| 47.0 to 49.6 | 0.7 | 4.6 | 11.3 | 19.2 | 29.7 | 11.1 |
| 49.6 to 52.2 | 0.9 | 6.4 | 16.5 | 28.5 | 44.4 | 16.1 |
| 52.2 to 54.9 | 0.7 | 5.3 | 13.7 | 23.2 | 35.1 | 12.8 |
| 54.9 to 57.5 | 0.6 | 5.2 | 13.4 | 23.2 | 36.1 | 13.2 |
| 57.5 to 60.1 | 0.7 | 5.8 | 15.0 | 27.2 | 39.0 | 14.8 |
| 60.1 to 62.7 | 0.9 | 6.3 | 15.9 | 26.3 | 40.3 | 14.9 |
| 62.7 to 65.3 | 0.4 | 2.7 | 6.8 | 11.4 | 18.0 | 6.6 |
| 65.3 to 67.9 | 0.6 | 4.8 | 12.0 | 20.1 | 31.7 | 11.2 |
| 67.9 to 70.5 | 0.2 | 1.9 | 5.0 | 8.5 | 12.8 | 4.6 |
| 70.5 to 73.1 | 0.6 | 4.2 | 11.0 | 18.7 | 29.2 | 10.1 |
| 73.1 to 75.8 | 0.5 | 3.0 | 8.1 | 13.9 | 20.8 | 7.4 |
| 75.8 to 78.4 | 0.4 | 2.6 | 7.1 | 12.4 | 18.8 | 6.7 |
| 78.4 to 81.0 | 0.5 | 2.7 | 7.6 | 13.3 | 19.6 | 7.0 |
| 81.0 to 83.6 | 0.6 | 3.1 | 8.6 | 15.1 | 22.9 | 8.0 |
| 83.6 to 86.2 | 0.5 | 2.5 | 6.9 | 12.9 | 18.4 | 6.4 |
| 86.2 to 88.8 | 0.6 | 3.0 | 8.5 | 13.9 | 21.8 | 7.4 |
| 88.8 to 91.4 | 0.7 | 3.2 | 8.5 | 14.9 | 23.2 | 7.7 |
| 91.4 to 94.0 | 0.5 | 2.1 | 5.9 | 10.1 | 14.8 | 5.1 |
| 94.0 to 96.7 | 0.7 | 2.4 | 6.6 | 11.2 | 17.8 | 5.8 |
| 96.7 to 99.3 | 0.3 | 1.3 | 3.6 | 6.0 | 8.8 | 3.0 |
| 99.3 to 101.9 | 0.2 | 0.7 | 1.9 | 3.4 | 5.1 | 1.6 |

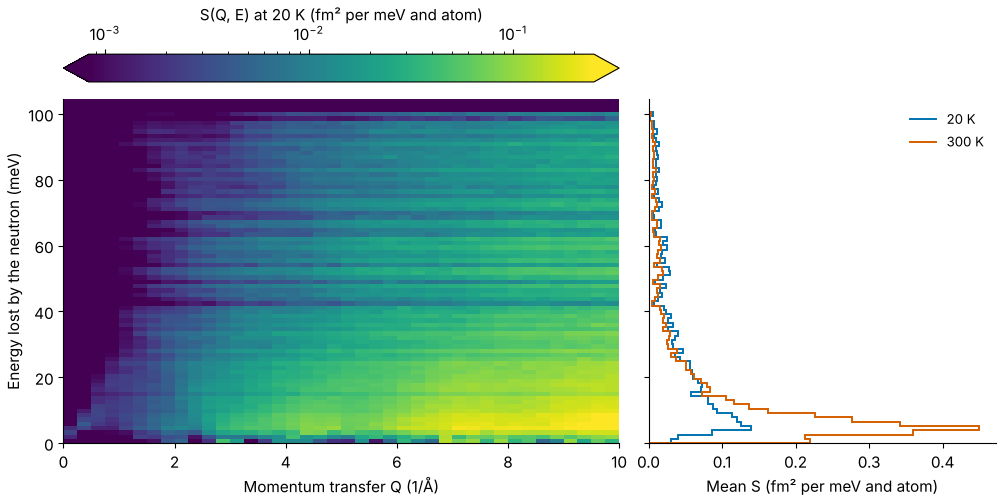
The coherent one-phonon scattering by a powder of S1 at 20 K (left, on a logarithmic scale), and its mean over Q from 2 to 10 1/Å at two temperatures (right). The speckle comes from sampling 100 vectors in each shell of Q.

These are the peaks of the mean spectrum at 20 K. A peak is a bin, 1.31 meV wide, that stands over three combined standard errors above the dip between it and any higher one. The search starts after the first bin that lies wholly above 0.1 THz, and at most the ten highest are listed.

| Energy (meV) | THz | S (fm² per meV and atom) | Standard error of S over ten batches of directions |
| --- | --- | --- | --- |
| 4.6 | 1.11 | 0.1389 | ±0.0022 |
| 17.6 | 4.26 | 0.0724 | ±0.0007 |
| 28.1 | 6.79 | 0.0471 | ±0.0004 |
| 33.3 | 8.05 | 0.0402 | ±0.0003 |
| 35.9 | 8.69 | 0.0332 | ±0.0002 |
| 38.5 | 9.32 | 0.0302 | ±0.0005 |
| 47.7 | 11.53 | 0.0235 | ±0.0003 |
| 51.6 | 12.47 | 0.0286 | ±0.0002 |
| 59.4 | 14.37 | 0.0255 | ±0.0004 |
| 62.0 | 15.00 | 0.0245 | ±0.0003 |

## Limits

As a test, six supercells were drawn from the harmonic phonons' own distribution of displacements, with zero-point motion. This is the rms force that the harmonic constants miss in them, as a share of the whole, at the first of 100, 300 and 600 K where it passes 40%. The test's supercell is smaller than the phonons', and has harmonic constants of its own. A large share need not shift an element's mean frequency much.

| T (K) | All atoms of S1 | O | Zn | Sb |
| --- | --- | --- | --- | --- |
| 600 | 36% | 36% | 47% | 35% |

The bars cover the sampling alone. Incoherent scattering, absorption, scattering by several phonons and the modes' widths are left out, as is which Q and E an instrument can reach. For Zn in S1 47% of the rms force isn't harmonic at 600 K, so that element's motion is rough from there. No separate long-range electric term is added to the phonons, so the splitting of longitudinal from transverse optical modes is missing at Γ and rough near it.
